# Field gradients at the nuclei: Ti2Si3Se9O, polymorph F1

The nominal charges in Ti2Si3Se9O are Ti +4, Si +4, Se -2 and O -2.

A nucleus with a spin above 1/2 isn't spherical, so its energy depends on its direction in the gradient of the electric field at its site. That gradient is a traceless tensor, zero at a cubic site, and comes mostly from the atom's own p and d electrons close to the nucleus. It is therefore a sensitive mark of how a site is bonded. Its principal values are ordered so that |Vxx| ≤ |Vyy| ≤ |Vzz|, and it is described by Vzz and the asymmetry η = |Vxx − Vyy|/|Vzz|. The sign of Vzz means little where η is near 1.

VASP finds the tensor from the all-electron density that the PAW method rebuilds inside each atom. The structures are held as they were relaxed in r²SCAN+rVV10, and the dispersion term, which hardly touches the density, is left out here. Each run is made in r²SCAN and again in LAK, a meta-GGA of another design, and the difference is the error bar. Each functional has its own zero of total energy, so the two energies can't be compared. The bar shows how far a value hangs on the functional, and leaves out the error of the structure, vibrations and spin–orbit coupling. Like atoms' values are averaged. A gradient under 0.005×10²¹ V/m² is within the numerical noise, and gets no η or coupling.

The coupling C_Q = eQVzz/h sets the levels of H = h C_Q [3Iz² − I(I + 1) + η(Ix² − Iy²)]/(4I(2I − 1)), whose transitions in no magnetic field are the lines of quadrupole resonance. Nuclear constants, which are inputs: ¹⁷O, spin 5/2, Q = -25.6 mb; ⁴⁹Ti, spin 7/2, Q = 247 mb. The usual NMR nuclei of Si, Se have no quadrupole moment, so their gradients split no NMR line.

Ordering of polymorph F1: F1-1, Cm, 30 atoms, standing for orderings with 100% of the polymorph's weight at 300 K. Taken as metals: Ti2Si3Se9O, TiSe2.

For reference, SiSe2, TiSe2 and SiO2 are relaxed in the same way and put through the same calculation. They made up the lowest mixture of competing phases at 0 K in the learned potential of the structure search. DFT may favour another mixture, so a sample that split could hold other phases, with other spectra.

## Ti2Si3Se9O, polymorph F1, ordering F1-1

Within 0.02 Å its space group is Cm, and its cell of 30 atoms has these vectors in Å, which fix x, y and z: a₁ = (0.0000, -3.5652, 0.0000); a₂ = (-7.1037, 1.7826, -0.0049); a₃ = (-1.6992, 1.7826, -28.3440). Each atom's number in VASP's tables for this cell (a supercell has its own), its site and its fractional coordinates are:

```
  1 O1    0.21422 0.04834 0.38010
  2 O2    0.23614 0.17963 0.29264
  3 Si1   0.45712 0.39043 0.52381
  4 Si2   0.32522 0.24306 0.40738
  5 Si3   0.15530 0.98522 0.32538
  6 Si4   0.25324 0.26900 0.23747
  7 Si5   0.81754 0.70581 0.92926
  8 Si6   0.62012 0.41677 0.82347
  9 Ti1   0.11756 0.12756 0.10756
 10 Ti2   0.46432 0.90660 0.02205
 11 Ti3   0.74036 0.77605 0.70466
 12 Ti4   0.09338 0.57042 0.61633
 13 Se1   0.05429 0.59784 0.51075
 14 Se2   0.30485 0.12539 0.48432
 15 Se3   0.91011 0.43353 0.38668
 16 Se4   0.55330 0.79415 0.31246
 17 Se5   0.85158 0.47393 0.22922
 18 Se6   0.10510 0.01681 0.19339
 19 Se7   0.73351 0.35752 0.10950
 20 Se8   0.47193 0.84007 0.10379
 21 Se9   0.08072 0.14859 0.01286
 22 Se10  0.82465 0.64098 0.00832
 23 Se11  0.40727 0.90463 0.90992
 24 Se12  0.65863 0.41277 0.90449
 25 Se13  0.75344 0.71400 0.79288
 26 Se14  0.01623 0.22772 0.80475
 27 Se15  0.35743 0.00873 0.70613
 28 Se16  0.09779 0.49755 0.69803
 29 Se17  0.71147 0.81336 0.60958
 30 Se18  0.45105 0.30090 0.60120
```

| Site | Atoms in the cell | Neighbours (within 1.2 times either atom's nearest, as they are or scaled by covalent radii, with no atom but hydrogen between; a cation among anions lists only those) |
| --- | --- | --- |
| O1 | 1 | 2 Si at 1.63–1.64 Å |
| O2 | 1 | 2 Si at 1.62–1.65 Å |
| Si1 | 1 | 4 Se at 2.25–2.33 Å |
| Si2 | 1 | 1 O at 1.63 Å; 3 Se at 2.29 Å |
| Si3 | 1 | 2 O at 1.62–1.64 Å; 2 Se at 2.28 Å |
| Si4 | 1 | 1 O at 1.65 Å; 3 Se at 2.25–2.30 Å |
| Si5 | 1 | 4 Se at 2.24–2.32 Å |
| Si6 | 1 | 4 Se at 2.23–2.31 Å |
| Ti1 | 1 | 6 Se at 2.42–2.72 Å |
| Ti2 | 1 | 5 Se at 2.34–2.64 Å; 1 Se at 3.18 Å |
| Ti3 | 1 | 6 Se at 2.43–2.70 Å |
| Ti4 | 1 | 6 Se at 2.35–2.99 Å |
| Se1 | 1 | 2 Si at 2.33 Å; 1 Ti at 2.99 Å |
| Se2 | 1 | 2 Si at 2.25–2.29 Å |
| Se3 | 1 | 2 Si at 2.29 Å |
| Se4 | 1 | 2 Si at 2.28 Å |
| Se5 | 1 | 2 Si at 2.30 Å |
| Se6 | 1 | 1 Si at 2.25 Å; 1 Ti at 2.52 Å |
| Se7 | 1 | 2 Ti at 2.42 Å |
| Se8 | 1 | 1 Ti at 2.34 Å; 2 Ti at 2.72 Å |
| Se9 | 1 | 3 Ti at 2.48–2.68 Å |
| Se10 | 1 | 1 Si at 2.26 Å; 2 Ti at 2.64 Å |
| Se11 | 1 | 2 Si at 2.32 Å; 1 Ti at 3.18 Å |
| Se12 | 1 | 2 Si at 2.24–2.30 Å |
| Se13 | 1 | 1 Si at 2.23 Å; 1 Ti at 2.52 Å |
| Se14 | 1 | 2 Si at 2.31 Å |
| Se15 | 1 | 2 Ti at 2.43 Å |
| Se16 | 1 | 3 Ti at 2.35–2.68 Å |
| Se17 | 1 | 3 Ti at 2.48–2.70 Å |
| Se18 | 1 | 1 Si at 2.25 Å; 2 Ti at 2.67 Å |

The main run is in r²SCAN, on a 12×6×2 mesh of k-points. Its settings, its last cycles and its gradients are:

```
ENCUT = 600
LASPH = True
EDIFF = 6e-06
ISMEAR = 0
SIGMA = 0.1
METAGGA = R2SCAN
LEFG = True

       N       E                     dE             d eps       ncg     rms          rms(c)
DAV:  16    -0.413166801360E+03    0.77465E-04   -0.90278E-04 33216   0.199E-01    0.204E-02
DAV:  17    -0.413166824845E+03   -0.23485E-04   -0.15551E-04 28136   0.729E-02    0.134E-02
DAV:  18    -0.413166819294E+03    0.55516E-05   -0.95652E-06 16352   0.361E-02
   1 F= -.41316682E+03 E0= -.41316394E+03  d E =-.576661E-02

Electric field gradients (V/A^2)
---------------------------------------------------------------------
 ion       V_xx      V_yy      V_zz      V_xy      V_xz      V_yz
---------------------------------------------------------------------
   1      18.719   -52.243    33.523     0.003    66.175     0.000
   2      10.747   -51.133    40.387     0.001   -65.336    -0.000
   3      -1.356    16.379   -15.023     0.000    -5.402    -0.000
   4     -10.484     5.724     4.760     0.000   -11.879     0.000
   5     -11.980    12.852    -0.873     0.000     3.753     0.000
   6      -7.061     8.689    -1.628     0.000    -6.636     0.000
   7      -7.494    12.498    -5.004     0.000    -4.255     0.000
   8     -11.292     5.505     5.787     0.000    10.892    -0.000
   9       2.785    -4.897     2.112    -0.000    15.297    -0.000
  10     -15.039    -4.806    19.845    -0.000    17.801     0.000
  11      -5.752    -6.316    12.068     0.000    13.812     0.000
  12     -10.246     2.631     7.615     0.000    15.945     0.000
  13      36.731   222.795  -259.527     0.000   -37.445    -0.000
  14     154.524  -363.684   209.160    -0.000    67.440    -0.000
  15     -22.528   278.899  -256.371     0.000  -176.799     0.000
  16      34.708   289.636  -324.343     0.000   101.013     0.000
  17      69.858   270.690  -340.548     0.000   -12.715     0.000
  18     109.135  -128.717    19.582    -0.000   169.065    -0.000
  19     -34.158   -26.807    60.965    -0.000    17.649    -0.000
  20      32.322    66.187   -98.510    -0.000    30.660    -0.000
  21     -30.970   -28.963    59.933    -0.000    20.511    -0.000
  22    -108.586   -95.403   203.989    -0.000   -17.771    -0.000
  23      19.166   227.603  -246.770     0.000   -87.320     0.000
  24     174.252  -348.644   174.392    -0.000   105.438    -0.000
  25     184.397  -160.253   -24.144    -0.000  -125.992     0.000
  26      44.641   252.823  -297.465     0.000   116.377     0.000
  27     -27.916   -11.329    39.245    -0.000    22.459     0.000
  28      32.906    58.242   -91.149    -0.000    22.795    -0.000
  29     -28.562   -28.751    57.313    -0.000    23.194    -0.000
  30    -104.565  -108.273   212.838    -0.000   -35.337    -0.000
```

For an error bar it is repeated in LAK, on a 12×6×2 mesh of k-points. Its settings, its last cycles and its gradients are:

```
ENCUT = 600
LASPH = True
EDIFF = 6e-06
ISMEAR = 0
SIGMA = 0.1
METAGGA = LAK
LEFG = True

       N       E                     dE             d eps       ncg     rms          rms(c)
DAV:  16     0.192077687361E+03    0.10373E-04   -0.11973E-04 28624   0.755E-02    0.240E-02
DAV:  17     0.192077696014E+03    0.86533E-05   -0.20524E-05 20072   0.426E-02    0.102E-02
DAV:  18     0.192077692906E+03   -0.31079E-05   -0.35484E-05 22072   0.320E-02
   1 F= 0.19207769E+03 E0= 0.19208040E+03  d E =-.542109E-02

Electric field gradients (V/A^2)
---------------------------------------------------------------------
 ion       V_xx      V_yy      V_zz      V_xy      V_xz      V_yz
---------------------------------------------------------------------
   1      19.491   -53.580    34.089     0.003    66.357     0.000
   2      11.005   -52.241    41.236     0.001   -66.133    -0.000
   3      -1.998    17.396   -15.397     0.000    -5.334    -0.000
   4     -10.074     5.029     5.045     0.000   -10.938     0.000
   5     -12.188    11.515     0.672     0.000     3.341     0.000
   6      -8.696     7.998     0.698     0.000    -7.504     0.000
   7      -8.229    13.451    -5.222     0.000    -4.071     0.000
   8     -12.019     5.941     6.079     0.000    10.734     0.000
   9       2.919    -4.649     1.730    -0.000    14.936    -0.000
  10     -16.733    -7.682    24.416     0.000    17.432     0.000
  11      -5.367    -6.186    11.553     0.000    13.335     0.000
  12     -11.445     0.574    10.871     0.000    15.229     0.000
  13      35.113   235.936  -271.050     0.000   -43.279    -0.000
  14     157.218  -378.268   221.050    -0.000    75.713    -0.000
  15     -26.136   291.060  -264.924     0.000  -177.140     0.000
  16      30.416   300.105  -330.521     0.000   101.978     0.000
  17      67.624   283.576  -351.200     0.000   -18.001     0.000
  18     118.654  -145.863    27.209    -0.000   177.436    -0.000
  19     -28.683   -20.648    49.331    -0.000    21.680    -0.000
  20      29.820    58.727   -88.547    -0.000    25.700    -0.000
  21     -29.731   -28.725    58.456    -0.000    16.683    -0.000
  22    -113.738  -102.778   216.516    -0.000   -15.963    -0.000
  23      16.118   243.369  -259.488     0.000   -92.599     0.000
  24     179.482  -365.198   185.716    -0.000   114.480    -0.000
  25     195.719  -175.532   -20.186    -0.000  -134.745     0.000
  26      42.430   270.151  -312.580     0.000   121.677     0.000
  27     -22.947    -6.273    29.220    -0.000    25.290     0.000
  28      32.061    52.498   -84.559    -0.000    18.844    -0.000
  29     -25.848   -28.365    54.213    -0.000    18.410    -0.000
  30    -107.604  -115.819   223.424    -0.000   -35.826    -0.000
```

At Ti2, atom 10 of the table, the tensor's principal values are -4.81, -22.52 and 27.32 V/Å². As 1 V/Å² is 10²⁰ V/m², Vzz = 2.732×10²¹ V/m², and η = |-0.481 − (-2.252)|/2.732 = 0.65. Its coupling is C_Q = eQVzz/h = 0.02418 × (247) × (2.732) = 16.320 MHz.

| Site | Atoms | Vzz (10²¹ V/m²) | η |
| --- | --- | --- | --- |
| O1 | 1 | +9.271 ± 0.084 | 0.13 ± 0.02 |
| O2 | 1 | +9.256 ± 0.140 | 0.10 ± 0.01 |
| Si1 | 1 | -1.690 ± 0.050 | 0.94 ± 0.05 |
| Si2 | 1 | -1.698 ± 0.117 | 0.33 ± 0.04 |
| Si3 | 1 | -1.313 ± 0.013 | 0.96 ± 0.19 |
| Si4 | 1 | -1.151 ± 0.134 | 0.51 ± 0.26 |
| Si5 | 1 | +1.250 ± 0.095 | 0.71 ± 0.06 |
| Si6 | 1 | -1.659 ± 0.042 | 0.34 ± 0.03 |
| Ti1 | 1 | +1.775 ± 0.048 | 0.45 ± 0.01 |
| Ti2 | 1 | +2.732 ± 0.348 | 0.65 ± 0.15 |
| Ti3 | 1 | +1.959 ± 0.071 | 0.36 ± 0.01 |
| Ti4 | 1 | -1.959 ± 0.042 | 0.73 ± 0.21 |
| Se1 | 1 | -26.419 ± 1.286 | 0.69 ± 0.02 |
| Se2 | 1 | -36.368 ± 1.458 | 0.40 ± 0.03 |
| Se3 | 1 | -35.141 ± 0.774 | 0.59 ± 0.03 |
| Se4 | 1 | -35.081 ± 0.653 | 0.65 ± 0.03 |
| Se5 | 1 | -34.094 ± 1.103 | 0.59 ± 0.02 |
| Se6 | 1 | +23.925 ± 1.691 | 0.08 ± 0.06 |
| Se7 | 1 | +6.413 ± 0.918 | 0.16 ± 0.08 |
| Se8 | 1 | -10.534 ± 1.145 | 0.26 ± 0.01 |
| Se9 | 1 | +6.435 ± 0.284 | 0.10 ± 0.03 |
| Se10 | 1 | +20.500 ± 1.229 | 0.07 ± 0.02 |
| Se11 | 1 | -27.288 ± 1.483 | 0.67 ± 0.02 |
| Se12 | 1 | -34.864 ± 1.655 | 0.60 ± 0.02 |
| Se13 | 1 | +24.367 ± 1.675 | 0.32 ± 0.03 |
| Se14 | 1 | -33.330 ± 1.698 | 0.52 ± 0.03 |
| Se15 | 1 | +4.606 ± 0.660 | 0.51 ± 0.17 |
| Se16 | 1 | -9.520 ± 0.768 | 0.22 ± 0.02 |
| Se17 | 1 | +6.318 ± 0.493 | 0.09 ± 0.06 |
| Se18 | 1 | +21.672 ± 1.053 | 0.00 ± 0.02 |

| Site | Nucleus | C_Q (MHz) | Lines with no applied or hyperfine field (MHz) |
| --- | --- | --- | --- |
| O1 | ¹⁷O | -5.74 ± 0.05 | 0.88, 1.72 |
| O2 | ¹⁷O | -5.73 ± 0.09 | 0.87, 1.72 |
| Ti1 | ⁴⁹Ti | +10.60 ± 0.28 | 1.17, 1.41, 2.22 |
| Ti2 | ⁴⁹Ti | +16.32 ± 2.08 | 2.28, 2.12, 3.34 |
| Ti3 | ⁴⁹Ti | +11.70 ± 0.42 | 1.15, 1.59, 2.48 |
| Ti4 | ⁴⁹Ti | -11.70 ± 0.25 | 1.78, 1.52, 2.36 |

## SiSe2, a competing phase

Within 0.02 Å its space group is P21/c, and its cell of 12 atoms has these vectors in Å, which fix x, y and z: a₁ = (-1.4478, 0.0000, 5.9824); a₂ = (6.4619, 0.0000, 0.0511); a₃ = (0.0000, 8.2628, 0.0000). Each atom's number in VASP's tables for this cell (a supercell has its own), its site and its fractional coordinates are:

```
  1 Si1   0.61835 0.12289 0.36507
  2 Si1   0.88164 0.87711 0.86507
  3 Si1   0.38164 0.87711 0.63493
  4 Si1   0.11835 0.12289 0.13493
  5 Se1   0.51130 0.23609 0.60880
  6 Se1   0.98870 0.76391 0.10880
  7 Se1   0.48870 0.76391 0.39120
  8 Se1   0.01130 0.23609 0.89120
  9 Se2   0.49579 0.25613 0.13620
 10 Se2   0.00421 0.74387 0.63620
 11 Se2   0.50421 0.74387 0.86380
 12 Se2   0.99579 0.25613 0.36380
```

| Site | Atoms in the cell | Neighbours (within 1.2 times either atom's nearest, as they are or scaled by covalent radii, with no atom but hydrogen between; a cation among anions lists only those) |
| --- | --- | --- |
| Si1 | 4 | 4 Se at 2.28–2.29 Å |
| Se1 | 4 | 2 Si at 2.29 Å |
| Se2 | 4 | 2 Si at 2.28–2.29 Å |

The main run is in r²SCAN, on a 4×4×3 mesh of k-points. Its settings, its last cycles and its gradients are:

```
ENCUT = 600
LASPH = True
EDIFF = 2.4e-06
ISMEAR = 0
SIGMA = 0.03
METAGGA = R2SCAN
LEFG = True

       N       E                     dE             d eps       ncg     rms          rms(c)
DAV:   6    -0.155810846528E+03   -0.26511E-04   -0.20066E-04  2308   0.575E-02    0.284E-02
DAV:   7    -0.155810840272E+03    0.62568E-05   -0.91657E-06  2068   0.132E-02    0.174E-02
DAV:   8    -0.155810839335E+03    0.93645E-06   -0.48787E-06  1324   0.844E-03
   1 F= -.15581084E+03 E0= -.15581084E+03  d E =-.574333E-15

Electric field gradients (V/A^2)
---------------------------------------------------------------------
 ion       V_xx      V_yy      V_zz      V_xy      V_xz      V_yz
---------------------------------------------------------------------
   1       1.689    -3.041     1.352     2.043    -4.208    -1.481
   2       1.689    -3.041     1.352    -2.043    -4.208     1.481
   3       1.689    -3.041     1.352     2.043    -4.208    -1.481
   4       1.689    -3.041     1.352    -2.043    -4.208     1.481
   5      76.180   114.091  -190.271    -3.021   139.095  -190.853
   6      76.180   114.091  -190.271     3.021   139.095   190.853
   7      76.180   114.091  -190.271    -3.021   139.095  -190.853
   8      76.180   114.091  -190.271     3.021   139.095   190.853
   9    -211.568    14.954   196.614  -197.744    14.771   106.044
  10    -211.568    14.954   196.614   197.744    14.771  -106.044
  11    -211.568    14.954   196.614  -197.744    14.771   106.044
  12    -211.568    14.954   196.614   197.744    14.771  -106.044
```

For an error bar it is repeated in LAK, on a 4×4×3 mesh of k-points. Its settings, its last cycles and its gradients are:

```
ENCUT = 600
LASPH = True
EDIFF = 2.4e-06
ISMEAR = 0
SIGMA = 0.03
METAGGA = LAK
LEFG = True

       N       E                     dE             d eps       ncg     rms          rms(c)
DAV:   6     0.969141142216E+02   -0.48229E-04   -0.23159E-04  2064   0.717E-02    0.245E-02
DAV:   7     0.969140758578E+02   -0.38364E-04   -0.87712E-05  1936   0.558E-02    0.611E-03
DAV:   8     0.969140775064E+02    0.16486E-05   -0.36097E-06  1576   0.935E-03
   1 F= 0.96914078E+02 E0= 0.96914078E+02  d E =-.208421E-14

Electric field gradients (V/A^2)
---------------------------------------------------------------------
 ion       V_xx      V_yy      V_zz      V_xy      V_xz      V_yz
---------------------------------------------------------------------
   1       2.278    -3.302     1.025     2.244    -4.453    -1.532
   2       2.278    -3.302     1.025    -2.244    -4.453     1.532
   3       2.278    -3.302     1.025     2.244    -4.453    -1.532
   4       2.278    -3.302     1.025    -2.244    -4.453     1.532
   5      80.819   120.161  -200.980    -1.857   145.917  -200.079
   6      80.819   120.161  -200.980     1.857   145.917   200.079
   7      80.819   120.161  -200.980    -1.857   145.917  -200.079
   8      80.819   120.161  -200.980     1.857   145.917   200.079
   9    -219.431    14.667   204.763  -204.088    13.933   114.910
  10    -219.431    14.667   204.763   204.088    13.933  -114.910
  11    -219.431    14.667   204.763  -204.088    13.933   114.910
  12    -219.431    14.667   204.763   204.088    13.933  -114.910
```

At Se2, atom 9 of the table, the tensor's principal values are 75.62, 259.00 and -334.62 V/Å². As 1 V/Å² is 10²⁰ V/m², Vzz = -33.462×10²¹ V/m², and η = |7.562 − (25.900)|/33.462 = 0.55.

| Site | Atoms | Vzz (10²¹ V/m²) | η |
| --- | --- | --- | --- |
| Si1 | 4 | +0.639 ± 0.047 | 0.19 ± <0.01 |
| Se1 | 4 | -32.159 ± 1.689 | 0.47 ± 0.01 |
| Se2 | 4 | -33.462 ± 1.212 | 0.55 ± 0.03 |

## TiSe2, a competing phase

Within 0.02 Å its space group is P-3m1, and its cell of 3 atoms has these vectors in Å, which fix x, y and z: a₁ = (3.5318, 0.0000, 0.0000); a₂ = (-1.7659, 3.0586, 0.0000); a₃ = (0.0000, 0.0000, 6.1210). Each atom's number in VASP's tables for this cell (a supercell has its own), its site and its fractional coordinates are:

```
  1 Ti1   0.00000 0.00000 0.00000
  2 Se1   0.66667 0.33333 0.24982
  3 Se1   0.33333 0.66667 0.75018
```

| Site | Atoms in the cell | Neighbours (within 1.2 times either atom's nearest, as they are or scaled by covalent radii, with no atom but hydrogen between; a cation among anions lists only those) |
| --- | --- | --- |
| Ti1 | 1 | 6 Se at 2.55 Å |
| Se1 | 2 | 3 Ti at 2.55 Å |

The main run is in r²SCAN, on a 13×13×7 mesh of k-points. Its settings, its last cycles and its gradients are:

```
ENCUT = 600
LASPH = True
EDIFF = 6e-07
ISMEAR = 0
SIGMA = 0.1
METAGGA = R2SCAN
LEFG = True

       N       E                     dE             d eps       ncg     rms          rms(c)
DAV:   6    -0.476941872129E+02   -0.48015E-05   -0.65453E-05  6244   0.529E-02    0.549E-03
DAV:   7    -0.476941876470E+02   -0.43413E-06   -0.66699E-06  7464   0.289E-02    0.282E-03
DAV:   8    -0.476941882274E+02   -0.58036E-06   -0.64485E-07  3521   0.570E-03
   1 F= -.47694188E+02 E0= -.47693174E+02  d E =-.202823E-02

Electric field gradients (V/A^2)
---------------------------------------------------------------------
 ion       V_xx      V_yy      V_zz      V_xy      V_xz      V_yz
---------------------------------------------------------------------
   1      11.676    11.676   -23.352     0.000     0.000     0.000
   2      17.658    17.659   -35.317     0.000     0.000     0.000
   3      17.658    17.659   -35.317     0.000     0.000     0.000
```

For an error bar it is repeated in LAK, on a 13×13×7 mesh of k-points. Its settings, its last cycles and its gradients are:

```
ENCUT = 600
LASPH = True
EDIFF = 6e-07
ISMEAR = 0
SIGMA = 0.1
METAGGA = LAK
LEFG = True

       N       E                     dE             d eps       ncg     rms          rms(c)
DAV:   7     0.228785305885E+02    0.82464E-05   -0.90641E-05  8544   0.136E-01    0.103E-02
DAV:   8     0.228785283336E+02   -0.22549E-05   -0.21480E-05  8648   0.771E-02    0.271E-03
DAV:   9     0.228785277503E+02   -0.58330E-06   -0.14661E-06  4551   0.103E-02
   1 F= 0.22878528E+02 E0= 0.22879373E+02  d E =-.169145E-02

Electric field gradients (V/A^2)
---------------------------------------------------------------------
 ion       V_xx      V_yy      V_zz      V_xy      V_xz      V_yz
---------------------------------------------------------------------
   1      11.321    11.320   -22.641    -0.000     0.000    -0.000
   2      15.678    15.678   -31.356     0.000     0.000    -0.000
   3      15.678    15.678   -31.356     0.000     0.000    -0.000
```

At Ti1, atom 1 of the table, the tensor's principal values are 11.68, 11.68 and -23.35 V/Å². As 1 V/Å² is 10²⁰ V/m², Vzz = -2.335×10²¹ V/m², and η = |1.168 − (1.168)|/2.335 = 0.00. Its coupling is C_Q = eQVzz/h = 0.02418 × (247) × (-2.335) = -13.947 MHz.

| Site | Atoms | Vzz (10²¹ V/m²) | η |
| --- | --- | --- | --- |
| Ti1 | 1 | -2.335 ± 0.071 | 0.00 ± <0.01 |
| Se1 | 2 | -3.532 ± 0.396 | 0.00 ± <0.01 |

| Site | Nucleus | C_Q (MHz) | Lines with no applied or hyperfine field (MHz) |
| --- | --- | --- | --- |
| Ti1 | ⁴⁹Ti | -13.95 ± 0.42 | 1.00, 1.99, 2.99 |

## SiO2, a competing phase

Within 0.02 Å its space group is P3121, and its cell of 9 atoms has these vectors in Å, which fix x, y and z: a₁ = (4.8644, 0.0000, 0.0000); a₂ = (-2.4322, 4.2127, 0.0000); a₃ = (0.0000, 0.0000, 5.3741). Each atom's number in VASP's tables for this cell (a supercell has its own), its site and its fractional coordinates are:

```
  1 O1    0.86769 0.27787 0.44405
  2 O1    0.72213 0.58982 0.77738
  3 O1    0.41018 0.13231 0.11072
  4 O1    0.13231 0.41018 0.88928
  5 O1    0.58982 0.72213 0.22262
  6 O1    0.27787 0.86769 0.55595
  7 Si1   0.00000 0.53634 0.66667
  8 Si1   0.53634 0.00000 0.33333
  9 Si1   0.46366 0.46366 0.00000
```

| Site | Atoms in the cell | Neighbours (within 1.2 times either atom's nearest, as they are or scaled by covalent radii, with no atom but hydrogen between; a cation among anions lists only those) |
| --- | --- | --- |
| O1 | 6 | 2 Si at 1.61–1.62 Å |
| Si1 | 3 | 4 O at 1.61–1.62 Å |

The main run is in r²SCAN, on a 6×6×4 mesh of k-points. Its settings, its last cycles and its gradients are:

```
ENCUT = 600
LASPH = True
EDIFF = 1.8e-06
ISMEAR = 0
SIGMA = 0.03
METAGGA = R2SCAN
LEFG = True

       N       E                     dE             d eps       ncg     rms          rms(c)
DAV:   6    -0.895703360320E+02   -0.10020E-04   -0.15699E-05  2360   0.347E-02    0.171E-02
DAV:   7    -0.895703394506E+02   -0.34186E-05   -0.17679E-06  1720   0.169E-02    0.280E-03
DAV:   8    -0.895703401726E+02   -0.72194E-06   -0.11765E-06  1492   0.110E-02
   1 F= -.89570340E+02 E0= -.89570340E+02  d E =-.307615E-13

Electric field gradients (V/A^2)
---------------------------------------------------------------------
 ion       V_xx      V_yy      V_zz      V_xy      V_xz      V_yz
---------------------------------------------------------------------
   1     -25.453    24.002     1.451    34.952    17.617    63.957
   2      41.920   -43.368     1.448     3.932   -64.200   -16.724
   3     -18.630    17.181     1.449   -38.904    46.580   -47.239
   4      41.920   -43.369     1.449    -3.945    64.198   -16.724
   5     -25.451    24.003     1.448   -34.965   -17.619    63.957
   6     -18.631    17.180     1.451    38.890   -46.582   -47.239
   7      -2.049     4.073    -2.024    -5.301     2.201     1.270
   8       7.132    -5.109    -2.023    -0.000    -0.000    -2.542
   9      -2.050     4.072    -2.023     5.301    -2.201     1.270
```

For an error bar it is repeated in LAK, on a 6×6×4 mesh of k-points. Its settings, its last cycles and its gradients are:

```
ENCUT = 600
LASPH = True
EDIFF = 1.8e-06
ISMEAR = 0
SIGMA = 0.03
METAGGA = LAK
LEFG = True

       N       E                     dE             d eps       ncg     rms          rms(c)
DAV:   6    -0.686809868825E+02   -0.32199E-04   -0.10602E-04  2864   0.983E-02    0.267E-02
DAV:   7    -0.686810000087E+02   -0.13126E-04   -0.38433E-05  2744   0.740E-02    0.690E-03
DAV:   8    -0.686809988756E+02    0.11332E-05   -0.22670E-06  1720   0.143E-02
   1 F= -.68680999E+02 E0= -.68680999E+02  d E =-.121539E-13

Electric field gradients (V/A^2)
---------------------------------------------------------------------
 ion       V_xx      V_yy      V_zz      V_xy      V_xz      V_yz
---------------------------------------------------------------------
   1     -25.589    24.169     1.420    35.170    17.634    64.482
   2      42.196   -43.615     1.419     3.955   -64.662   -16.972
   3     -18.728    17.310     1.418   -39.140    47.025   -47.515
   4      42.197   -43.615     1.418    -3.965    64.660   -16.972
   5     -25.587    24.169     1.418   -35.180   -17.635    64.481
   6     -18.729    17.308     1.421    39.130   -47.028   -47.515
   7      -2.243     4.389    -2.146    -5.742     2.272     1.312
   8       7.703    -5.557    -2.146    -0.000    -0.000    -2.624
   9      -2.243     4.389    -2.145     5.742    -2.272     1.312
```

At O1, atom 1 of the table, the tensor's principal values are -34.03, -56.25 and 90.28 V/Å². As 1 V/Å² is 10²⁰ V/m², Vzz = 9.028×10²¹ V/m², and η = |-3.403 − (-5.625)|/9.028 = 0.25. Its coupling is C_Q = eQVzz/h = 0.02418 × (-25.6) × (9.028) = -5.588 MHz.

| Site | Atoms | Vzz (10²¹ V/m²) | η |
| --- | --- | --- | --- |
| O1 | 6 | +9.028 ± 0.063 | 0.25 ± <0.01 |
| Si1 | 3 | +0.713 ± 0.057 | 0.83 ± 0.02 |

| Site | Nucleus | C_Q (MHz) | Lines with no applied or hyperfine field (MHz) |
| --- | --- | --- | --- |
| O1 | ¹⁷O | -5.59 ± 0.04 | 0.89, 1.66 |

## Pictures

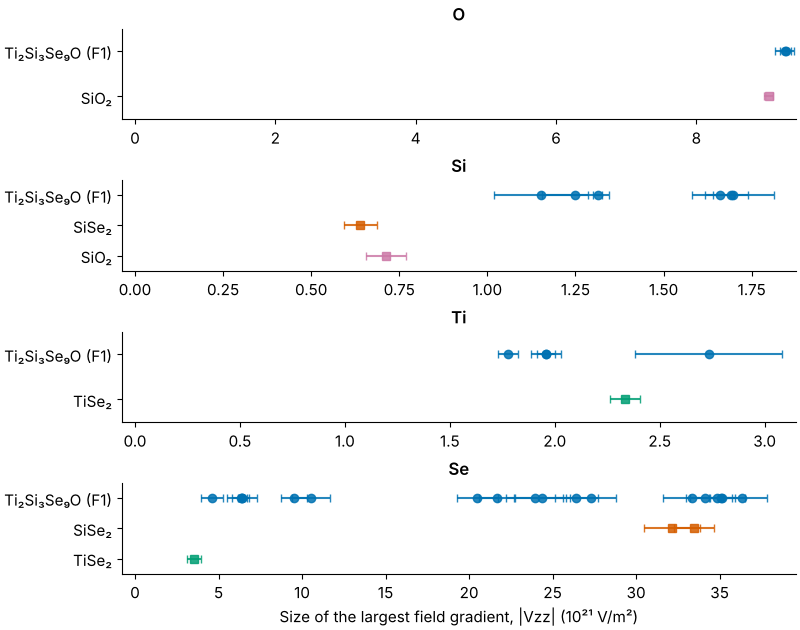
The size of the largest principal field gradient, |Vzz|, at each site of Ti2Si3Se9O (F1), as circles, and of its competing phases, as squares, in VASP's r²SCAN. A bar is the change to LAK. Each element has its own scale.

## Wall times

Each is the whole time from the start to the converged result. Like runs can differ several times over from one machine to another.

```
VASP, r²SCAN, field gradients, Ti2Si3Se9O (F1-1), 30 atoms, 600 eV, 12×6×2 k-points: 130.5 min on 16 virtual CPU cores (Intel(R) Xeon(R) Processor)
VASP, LAK, field gradients, Ti2Si3Se9O (F1-1), 30 atoms, 600 eV, 12×6×2 k-points: 125.2 min on 16 virtual CPU cores (AMD EPYC)
VASP, r²SCAN, field gradients, SiSe2, 12 atoms, 600 eV, 4×4×3 k-points: 0.63 min on 16 virtual CPU cores (AMD EPYC)
VASP, LAK, field gradients, SiSe2, 12 atoms, 600 eV, 4×4×3 k-points: 1.2 min on 16 virtual CPU cores (Intel(R) Xeon(R) Processor @ 2.80GHz)
VASP, r²SCAN, field gradients, TiSe2, 3 atoms, 600 eV, 13×13×7 k-points: 0.87 min on 16 virtual CPU cores (AMD EPYC)
VASP, LAK, field gradients, TiSe2, 3 atoms, 600 eV, 13×13×7 k-points: 1.1 min on 16 virtual CPU cores (AMD EPYC)
VASP, r²SCAN, field gradients, SiO2, 9 atoms, 600 eV, 6×6×4 k-points: 0.43 min on 16 virtual CPU cores (AMD EPYC)
VASP, LAK, field gradients, SiO2, 9 atoms, 600 eV, 6×6×4 k-points: 0.57 min on 16 virtual CPU cores (AMD EPYC)
```

Further known sources of error: the PAW files or their frozen cores.
